# The vibrations of Fe2CN2O

The nominal charges in Fe2CN2O are Fe +2, C +4, N -3 and O -2. These are the harmonic vibrations of its low states, in a learned interatomic potential.

## S1, at 0.0 meV/atom

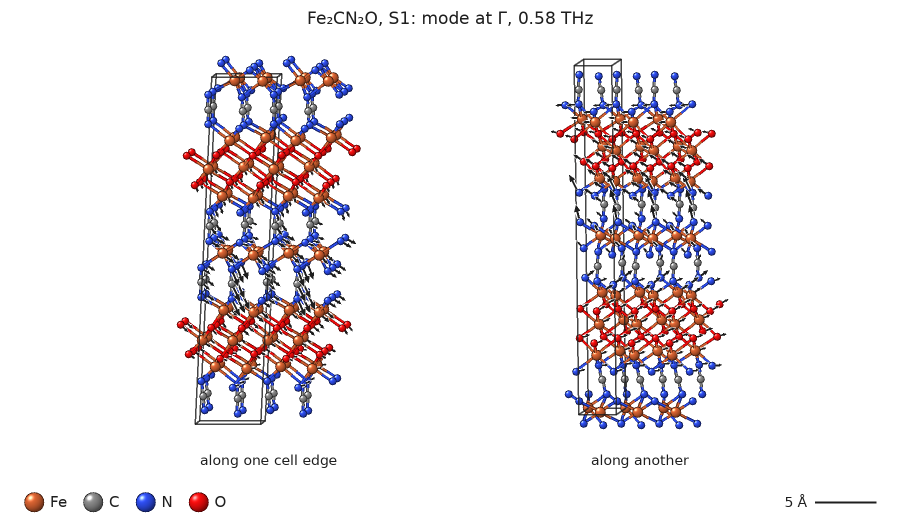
The lowest real optical mode at Γ, in S1: 0.58 THz (19 cm⁻¹). By kinetic energy it is 65% Fe and 19% N. The arrows give the atoms' displacements, much enlarged and seen along two edges of the cell. Those under 15% of the largest are left out.

## S3, at +1.7 meV/atom

Harmonic phonons, in a supercell of 192 atoms: the mean frequency is 13.69 THz and the highest 65.24 THz.
This small supercell only interpolates most wave vectors, so imaginary modes in it are weak evidence of instability. They came out at q = (0.5, 0.5, 0), 2.28i THz (its cell is too large to follow); q = (0.5, 0.5, 0.5), 2.28i THz (its cell is too large to follow); q = (0, 0, 0), 2.25i THz; q = (0, 0, 0.5), 2.24i THz (its cell is too large to follow).
On the mesh, 1.4% of the modes came out below 0.3i THz. Imaginary modes count as real in what follows.
The zero-point energy is 85.2 meV/atom. The vibrational free energy is 57.0 meV/atom at 300 K and -147.7 at 900 K, with entropies of 2.37 and 5.15 k per atom.

